# Raman spectrum: LiScAlPbBr9, polymorph F1

The nominal charges in LiScAlPbBr9 are Li +1, Sc +3, Al +3, Pb +2 and Br -1.

The state of this polymorph that was run is F1-1.

## The Raman tensors

A vibration scatters light if it changes the polarisability. The modes are from r²SCAN+rVV10. Third-order perturbation theory in r²SCAN, in our DFT code, gives how a shift of each atom changes the cell's polarisability. It bounds its own error by the change between its k-meshes and by a sum rule.

It returned these slopes of the polarisability in Å², for a shift of each atom along each axis, and 0.614 Å² as the bound on any one's error. They were then made to sum to zero over the atoms, and averaged over the symmetry.

| Atom | Shift | xx | yy | zz | yz | xz | xy |
| --- | --- | --- | --- | --- | --- | --- | --- |
| Li1 | x | 0.5483 | -0.3445 | -0.5538 | -0.2345 | 0.2890 | 0.0806 |
| Li1 | y | 0.0912 | 0.0459 | 0.3344 | -0.4011 | 0.1481 | -0.0920 |
| Li1 | z | 0.5224 | 0.7312 | 1.9775 | 0.8634 | -0.4827 | 0.1164 |
| Li2 | x | 0.0045 | -0.0785 | 0.0499 | 0.0233 | 0.0294 | -0.0129 |
| Li2 | y | 0.1003 | 0.0918 | 0.0520 | -0.0216 | -0.0861 | 0.0772 |
| Li2 | z | -0.1346 | -0.1451 | -0.2573 | 0.0168 | -0.0276 | 0.0090 |
| Al1 | x | 0.3950 | -0.1191 | -1.2101 | 0.1734 | -1.2691 | 0.7141 |
| Al1 | y | -0.9996 | -0.1376 | 1.0246 | 3.4980 | -0.2889 | 0.1019 |
| Al1 | z | 0.5381 | 1.0683 | -2.1278 | -1.9663 | 0.4842 | 1.2295 |
| Al2 | x | -0.3441 | 0.2950 | 0.8374 | 0.0967 | 1.1649 | -0.5671 |
| Al2 | y | 0.6261 | 0.3111 | -1.3962 | -3.2396 | -0.3578 | 0.1239 |
| Al2 | z | -0.2780 | -1.2941 | 1.9742 | 2.2237 | -0.1005 | -1.4023 |
| Sc1 | x | -0.7648 | -2.1624 | 1.7473 | 1.7347 | 2.9306 | -0.9388 |
| Sc1 | y | -1.5826 | -1.9183 | -2.0474 | 0.7337 | 1.1628 | 1.8333 |
| Sc1 | z | 4.2311 | 2.2423 | 3.7347 | -1.3649 | -1.1412 | -1.5827 |
| Sc2 | x | 0.1604 | 2.1442 | -1.4302 | -1.5965 | -3.7495 | 1.2548 |
| Sc2 | y | 1.7845 | 2.3237 | 2.6606 | -1.0253 | -1.2222 | -1.9478 |
| Sc2 | z | -5.1957 | -2.7609 | -5.0492 | 1.9391 | 0.7890 | 1.5789 |
| Br1 | x | -6.0846 | -2.2566 | -3.0171 | 0.0976 | -2.0511 | -0.7336 |
| Br1 | y | -0.6354 | -2.2631 | -1.6695 | -3.9216 | -0.8068 | -1.2789 |
| Br1 | z | -2.9225 | -5.9676 | -2.6330 | -0.2632 | -1.6905 | -1.0823 |
| Br2 | x | -1.2761 | -1.2190 | 3.2962 | 0.2953 | -1.6658 | 0.7499 |
| Br2 | y | 1.4661 | -4.8564 | -2.1115 | -2.5439 | -0.3217 | -1.5819 |
| Br2 | z | -3.2309 | -3.9838 | -9.3801 | -0.9059 | 4.0861 | -0.2479 |
| Br3 | x | 1.8521 | 1.4522 | -3.0313 | -0.2788 | 2.3655 | -0.8940 |
| Br3 | y | -1.5406 | 4.7999 | 1.6995 | 2.4810 | 0.3673 | 1.7367 |
| Br3 | z | 4.0597 | 4.0456 | 8.5114 | 0.5554 | -3.4081 | 0.2597 |
| Br4 | x | -0.0775 | 0.9254 | 1.3287 | -0.8268 | 0.8081 | 0.2746 |
| Br4 | y | -0.7413 | -10.3193 | -3.1758 | 0.3456 | -1.0597 | 1.3612 |
| Br4 | z | -0.0643 | -0.6195 | 1.1940 | -2.5034 | 0.9444 | -0.8085 |
| Br5 | x | 4.8436 | -0.5565 | -0.5023 | 0.6620 | 1.5675 | 0.9996 |
| Br5 | y | 2.5542 | 5.2158 | 1.9940 | 3.9067 | 0.6977 | 0.0932 |
| Br5 | z | 2.9811 | 5.0232 | 0.4951 | 1.2702 | 0.0833 | 0.7938 |
| Br6 | x | -4.5202 | -2.0126 | -3.3574 | 0.7652 | 2.6883 | -0.0152 |
| Br6 | y | 0.8506 | 2.6109 | 1.0686 | 1.1953 | 0.3689 | -1.6142 |
| Br6 | z | 2.5580 | 1.7590 | 10.0854 | 0.3241 | -1.8181 | 0.1220 |
| Br7 | x | 2.5383 | 1.7844 | 2.4327 | -0.0488 | 0.9145 | -1.7040 |
| Br7 | y | -1.2896 | -7.4282 | -7.1130 | -3.4771 | -0.8083 | 0.2432 |
| Br7 | z | 0.4970 | -2.0386 | 0.5309 | -4.8367 | 1.8158 | -0.5651 |
| Br8 | x | 0.4543 | 0.8336 | -1.7195 | 0.4582 | -0.3821 | -0.9623 |
| Br8 | y | 0.9111 | 5.3324 | 1.9203 | 3.4868 | 0.2207 | 0.8348 |
| Br8 | z | 1.1889 | 5.4333 | 6.6354 | 1.3075 | -2.8249 | 0.1932 |
| Br9 | x | 7.5771 | 2.8410 | 3.4669 | -0.2011 | 1.1375 | 0.9733 |
| Br9 | y | 1.2454 | 3.4840 | 4.1337 | -1.3993 | 1.5549 | 0.2771 |
| Br9 | z | 0.4994 | 0.6766 | 1.6961 | 2.7804 | 1.6700 | 0.9332 |
| Br10 | x | 0.8385 | -2.3094 | 0.7850 | 0.9070 | -1.7450 | 0.1082 |
| Br10 | y | 2.0920 | 13.4159 | 3.9590 | 1.6196 | 0.8663 | -3.2908 |
| Br10 | z | -1.8111 | 3.2570 | 0.1636 | 2.5528 | 0.3243 | 1.5881 |
| Br11 | x | -1.0511 | 2.1404 | -1.0053 | -0.8510 | 1.9221 | -0.1309 |
| Br11 | y | -1.9913 | -13.3461 | -4.3018 | -1.9249 | -0.8238 | 3.2498 |
| Br11 | z | 1.7049 | -3.5918 | -0.3042 | -2.5384 | -0.7738 | -1.4527 |
| Br12 | x | -6.8711 | -1.9707 | -2.3656 | -0.3227 | -0.7744 | -0.9056 |
| Br12 | y | -1.5095 | -4.9735 | -4.5906 | 2.3018 | -1.6009 | -0.0033 |
| Br12 | z | -0.3839 | 0.5424 | -0.5433 | -3.2027 | -1.4120 | -0.8494 |
| Br13 | x | 0.2627 | -0.6309 | 2.0309 | -0.3194 | 0.8687 | 0.8973 |
| Br13 | y | -1.0916 | -5.1306 | -1.7545 | -3.4951 | -0.2351 | -0.7645 |
| Br13 | z | -0.4573 | -5.1471 | -5.6068 | -0.9289 | 3.4045 | -0.2085 |
| Br14 | x | -2.2941 | -1.1715 | -1.6712 | 0.6151 | -1.7092 | 1.7939 |
| Br14 | y | 1.9793 | 7.0238 | 7.9111 | 3.4444 | 1.4077 | -0.2063 |
| Br14 | z | -1.1585 | 0.9853 | -1.7553 | 4.5845 | -1.6151 | 0.8148 |
| Br15 | x | 3.7837 | 1.4107 | 2.1822 | -0.6473 | -2.2853 | -0.3463 |
| Br15 | y | -1.1608 | -2.1907 | -1.1123 | -1.4844 | -0.4295 | 1.4541 |
| Br15 | z | -2.9895 | -1.9845 | -10.5622 | -0.6530 | 1.3784 | -0.0294 |
| Br16 | x | -4.7877 | 0.6362 | 0.3525 | -0.7641 | -1.3933 | -0.9944 |
| Br16 | y | -2.7479 | -5.5075 | -2.4405 | -3.5056 | -0.7434 | -0.0736 |
| Br16 | z | -2.5434 | -4.5404 | 0.5508 | -1.6918 | -0.1597 | -0.8015 |
| Br17 | x | -0.4539 | -1.2546 | -1.5763 | 0.9674 | -0.5792 | -0.6681 |
| Br17 | y | 0.4284 | 9.6315 | 2.9868 | -0.1131 | 1.2211 | -1.6710 |
| Br17 | z | 0.4087 | 1.2433 | -0.5425 | 2.1980 | -1.1879 | 1.0104 |
| Br18 | x | 5.6853 | 1.6512 | 2.8997 | -0.2244 | 2.0813 | 0.5594 |
| Br18 | y | 0.4171 | 0.6296 | 1.2026 | 4.5061 | 0.7899 | 0.9435 |
| Br18 | z | 3.3498 | 6.6449 | 3.3048 | -0.2094 | 1.7324 | 0.8374 |
| Pb1 | x | -1.4873 | -1.5177 | 5.6825 | 0.6647 | -1.1232 | -0.6024 |
| Pb1 | y | 1.1258 | 0.3853 | 0.7147 | 5.6448 | -0.3501 | 2.5621 |
| Pb1 | z | 1.6907 | 7.6387 | 5.9681 | 0.5054 | 0.2399 | -1.8685 |
| Pb2 | x | 1.0689 | 1.4897 | -5.6520 | -1.1450 | -0.0401 | 1.0697 |
| Pb2 | y | -0.3819 | 2.7697 | 0.0513 | -6.6111 | 0.3289 | -2.3675 |
| Pb2 | z | -3.0603 | -9.2175 | -8.0602 | -0.0567 | -0.3104 | 1.4123 |

Summing over the atoms with a mode's eigenvector, over the roots of the masses, gives its Raman tensor, in Å²/√amu. A degenerate mode has one for each partner.

| cm⁻¹ | Symmetry | xx | yy | zz | yz | xz | xy |
| --- | --- | --- | --- | --- | --- | --- | --- |
| 21.2 | A | -0.029 | -0.150 | 0.097 | -0.050 | 0.001 | 0.029 |
| 22.6 | A | 0.020 | 0.197 | -0.173 | -0.075 | 0.009 | -0.101 |
| 25.7 | A | 0.066 | -0.142 | 0.072 | 0.014 | -0.048 | 0.053 |
| 27.9 | A | 0.010 | -0.103 | 0.089 | 0.037 | -0.026 | 0.042 |
| 29.6 | A | -0.059 | 0.017 | -0.046 | 0.095 | 0.007 | 0.015 |
| 33.6 | A | 0.041 | -0.186 | 0.230 | -0.054 | 0.007 | 0.029 |
| 36.0 | A | 0.040 | 0.059 | -0.113 | 0.303 | -0.036 | 0.091 |
| 38.7 | A | -0.085 | 0.011 | -0.122 | 0.014 | -0.022 | 0.000 |
| 43.3 | A | 0.129 | 0.073 | 0.314 | -0.144 | 0.012 | -0.077 |
| 45.6 | A | -0.069 | -0.001 | -0.381 | 0.137 | -0.002 | 0.081 |
| 48.0 | A | 0.074 | 0.006 | 0.162 | 0.008 | 0.095 | -0.032 |
| 49.0 | A | 0.113 | -0.184 | 0.424 | 0.162 | -0.143 | -0.008 |
| 50.0 | A | -0.008 | -0.005 | 0.159 | -0.114 | -0.140 | 0.008 |
| 52.7 | A | 0.000 | -0.031 | -0.020 | 0.037 | 0.018 | 0.026 |
| 57.7 | A | 0.010 | 0.040 | 0.013 | -0.150 | 0.038 | -0.065 |
| 60.4 | A | 0.111 | -0.226 | 0.133 | -0.224 | -0.078 | -0.189 |
| 63.7 | A | 0.220 | 0.219 | -0.291 | 0.310 | 0.198 | 0.025 |
| 66.3 | A | 0.028 | -0.155 | 0.250 | 0.117 | -0.119 | 0.088 |
| 67.1 | A | -0.031 | -0.130 | 0.168 | 0.110 | -0.140 | 0.128 |
| 68.7 | A | 0.227 | -0.040 | 0.051 | -0.189 | -0.020 | -0.069 |
| 70.3 | A | -0.013 | -0.017 | -0.054 | -0.046 | 0.030 | -0.023 |
| 72.9 | A | -0.380 | 0.071 | 0.393 | 0.050 | -0.057 | -0.123 |
| 74.1 | A | -0.108 | 0.005 | 0.121 | -0.033 | 0.051 | -0.014 |
| 75.0 | A | 0.218 | 0.137 | -0.185 | -0.210 | 0.078 | -0.022 |
| 77.2 | A | -0.382 | 0.370 | 0.144 | 0.289 | 0.179 | 0.157 |
| 78.6 | A | 0.329 | -0.228 | -0.438 | -0.047 | -0.114 | -0.069 |
| 79.3 | A | 0.164 | -0.187 | 0.386 | -0.555 | -0.107 | -0.163 |
| 85.6 | A | 0.214 | -0.177 | -0.175 | -0.044 | -0.064 | -0.061 |
| 89.4 | A | 0.027 | -0.022 | -0.050 | 0.348 | 0.128 | -0.035 |
| 96.7 | A | 0.141 | -0.060 | 0.165 | -0.087 | 0.162 | -0.306 |
| 97.9 | A | -0.060 | -0.090 | -0.030 | -0.302 | -0.077 | 0.003 |
| 99.4 | A | -0.442 | 0.268 | -0.087 | 0.375 | -0.200 | 0.077 |
| 100.5 | A | -0.342 | -0.024 | -0.054 | -0.491 | -0.158 | 0.005 |
| 102.0 | A | 0.153 | -0.117 | 0.059 | -0.238 | 0.002 | 0.076 |
| 103.9 | A | -0.461 | -0.012 | 0.195 | 0.107 | 0.135 | 0.143 |
| 105.0 | A | 0.016 | -0.230 | -0.056 | 0.181 | -0.404 | 0.035 |
| 105.6 | A | 0.136 | -0.111 | -0.166 | -0.309 | -0.007 | -0.127 |
| 108.4 | A | -0.121 | -0.157 | 0.185 | 0.069 | -0.183 | 0.118 |
| 109.6 | A | -0.282 | 0.593 | -0.200 | -0.090 | 0.455 | -0.447 |
| 111.4 | A | 0.115 | -0.099 | -0.007 | -0.019 | 0.060 | 0.011 |
| 113.4 | A | -0.037 | -0.435 | 0.639 | -0.012 | -0.771 | 0.201 |
| 114.8 | A | 0.092 | -0.084 | 0.019 | 0.482 | -0.136 | 0.233 |
| 117.5 | A | 0.176 | -0.251 | -0.139 | 0.346 | 0.076 | 0.194 |
| 119.4 | A | -0.094 | 0.212 | -0.069 | 0.294 | -0.055 | 0.236 |
| 121.3 | A | 0.091 | -0.144 | -0.018 | -0.134 | 0.148 | -0.092 |
| 122.3 | A | -0.138 | 0.308 | 0.195 | 0.010 | -0.039 | -0.048 |
| 126.9 | A | 0.016 | -0.646 | -0.348 | -0.190 | 0.341 | -0.031 |
| 129.2 | A | 0.175 | 0.111 | 0.024 | 0.082 | -0.062 | 0.109 |
| 131.4 | A | 0.335 | -0.656 | -0.134 | -0.270 | 0.175 | 0.213 |
| 134.4 | A | -0.065 | -0.439 | -0.321 | -0.262 | 0.198 | 0.048 |
| 136.5 | A | -0.127 | 0.132 | 0.248 | -0.195 | 0.024 | 0.052 |
| 137.0 | A | 0.568 | 0.879 | 0.306 | 0.532 | 0.221 | 0.031 |
| 141.3 | A | -0.030 | -2.013 | -1.251 | -0.203 | 0.103 | 0.213 |
| 162.3 | A | -0.162 | -0.363 | -0.118 | -0.135 | -0.007 | -0.044 |
| 165.4 | A | -0.811 | -1.927 | -1.076 | -0.646 | -0.056 | -0.054 |
| 170.4 | A | -0.089 | -0.215 | -0.110 | -0.026 | 0.033 | -0.014 |
| 189.5 | A | -0.113 | -0.113 | -0.619 | -0.248 | 0.052 | -0.037 |
| 198.5 | A | -0.075 | -0.130 | -0.080 | -0.035 | -0.004 | -0.013 |
| 207.8 | A | 1.503 | 1.632 | 2.042 | 0.152 | 0.252 | 0.060 |
| 208.1 | A | 0.294 | 0.345 | 0.471 | 0.094 | -0.027 | 0.046 |
| 227.4 | A | 0.002 | 0.197 | -0.531 | -0.150 | 0.095 | -0.016 |
| 231.3 | A | -0.015 | 0.872 | -0.432 | -0.302 | -0.501 | -0.038 |
| 238.6 | A | -0.023 | 0.218 | 0.227 | 0.107 | 0.011 | -0.115 |
| 241.2 | A | -0.068 | 0.395 | 0.124 | 0.280 | 0.113 | -0.302 |
| 243.9 | A | 0.064 | 0.090 | 0.232 | -0.037 | 0.061 | -0.059 |
| 263.1 | A | -0.226 | -0.182 | -0.154 | -0.143 | 0.053 | -0.066 |
| 275.5 | A | 1.023 | 0.951 | 1.262 | -0.387 | -0.477 | -0.505 |
| 281.0 | A | 0.286 | 0.164 | 0.275 | -0.063 | -0.018 | -0.078 |
| 304.6 | A | 0.100 | 0.103 | 0.163 | -0.003 | -0.030 | 0.021 |
| 376.8 | A | 0.332 | -0.224 | -0.131 | -0.721 | -0.105 | -0.054 |
| 385.5 | A | 0.054 | -0.068 | 0.018 | 0.065 | -0.028 | 0.024 |
| 398.5 | A | -0.001 | 0.092 | -0.258 | 0.094 | -0.056 | 0.153 |
| 408.1 | A | -0.130 | -0.210 | 0.655 | 0.511 | 0.104 | -0.334 |
| 413.0 | A | -0.206 | 0.133 | 0.002 | 0.158 | 0.252 | -0.040 |
| 421.2 | A | 0.196 | 0.302 | -0.659 | -0.772 | 0.421 | 0.210 |

## The lines of a powder

A powder sees only a tensor's mean a and its anisotropy γ, summed in squares over any partners. The activity, here for each primitive cell, is 45a² + 7γ², and the depolarisation ratio is 3γ²/(45a² + 4γ²), which is 0.75 unless the mode keeps the whole symmetry. For the strongest line, at 141 cm⁻¹ (A), a² = 1.2058 and γ² = 3.2924 Å⁴/amu, so 45a² + 7γ² = 77.31. A line's area is the activity times (ν₀ − ν)⁴ (n + 1)/ν, where ν₀ is the laser's 18,797 cm⁻¹ and n is the mode's occupation, here 1.032 at 300 K. These modes include polar ones. Light that is sent straight back makes a wave along its own path, whose field mixes those modes and moves some of their scattering to other frequencies. So the waves were found for 300 directions, and each one's scattering was shared among the modes that it is made of, with a weight of 1/(1 + (Δ/15 cm⁻¹)⁴) for its distance Δ from each. That usually lowers a polar line's activity, and mixing can raise it. The depolarisation ratios are those of the plain tensors. For this line the activity that is seen becomes 69.35. As the share of the light that is sent straight back, this line's is 87.9 × 10⁻⁹ per cm and steradian.

| cm⁻¹ | Symmetry | a² | γ² | Activity (Å⁴/amu) | Activity seen | Depolarisation | Area (strongest = 100) | Kinetic energy and motion |
| --- | --- | --- | --- | --- | --- | --- | --- | --- |
| 21.2 | A | 0.0007 | 0.0560 | 0.425 | 0.458 | 0.65 | 22.9 | Br 78%, Pb 16% |
| 22.6 | A | 0.0002 | 0.150 | 1.06 | 1.01 | 0.74 | 44.7 | Br 72%, Pb 23% |
| 25.7 | A | 0 | 0.0601 | 0.421 | 0.426 | 0.75 | 14.7 | Br 68%, Pb 27% |
| 27.9 | A | 0 | 0.0395 | 0.277 | 0.279 | 0.75 | 8.2 | Br 90% |
| 29.6 | A | 0.0009 | 0.0330 | 0.270 | 0.268 | 0.58 | 7.0 | Br 89%; turns AlBr₄ groups |
| 33.6 | A | 0.0008 | 0.141 | 1.02 | 1.06 | 0.71 | 21.8 | Br 90% |
| 36.0 | A | 0 | 0.330 | 2.31 | 2.30 | 0.75 | 41.2 | Br 74%, Pb 21% |
| 38.7 | A | 0.0043 | 0.0163 | 0.306 | 0.284 | 0.19 | 4.4 | Br 79%, Pb 17% |
| 43.3 | A | 0.0296 | 0.129 | 2.23 | 2.61 | 0.21 | 32.8 | Br 65%, Pb 31% |
| 45.6 | A | 0.0226 | 0.199 | 2.41 | 2.02 | 0.33 | 23.0 | Br 65%, Pb 31% |
| 48.0 | A | 0.0065 | 0.0486 | 0.632 | 0.698 | 0.30 | 7.2 | Br 82% |
| 49.0 | A | 0.0138 | 0.417 | 3.54 | 3.51 | 0.55 | 34.9 | Br 69%, Pb 28% |
| 50.0 | A | 0.0024 | 0.126 | 0.988 | 0.961 | 0.62 | 9.2 | Br 88% |
| 52.7 | A | 0.0003 | 0.0078 | 0.0669 | 0.117 | 0.53 | 1.0 | Br 71%, Pb 28% |
| 57.7 | A | 0.0004 | 0.0852 | 0.616 | 1.17 | 0.71 | 8.6 | Br 56%, Pb 38% |
| 60.4 | A | 0 | 0.397 | 2.78 | 2.20 | 0.75 | 14.8 | Br 80% |
| 63.7 | A | 0.0024 | 0.668 | 4.79 | 4.80 | 0.72 | 29.2 | Br 71%, Pb 15% |
| 66.3 | A | 0.0017 | 0.230 | 1.69 | 2.11 | 0.69 | 11.9 | Br 76%, Pb 21% |
| 67.1 | A | 0 | 0.214 | 1.50 | 1.14 | 0.75 | 6.3 | Br 69%, Pb 27% |
| 68.7 | A | 0.0062 | 0.178 | 1.53 | 1.43 | 0.54 | 7.6 | Br 81%, Pb 16% |
| 70.3 | A | 0.0008 | 0.0120 | 0.119 | 0.408 | 0.43 | 2.1 | Br 81% |
| 72.9 | A | 0.0008 | 0.514 | 3.63 | 3.55 | 0.74 | 16.8 | Br 93% |
| 74.1 | A | 0 | 0.0508 | 0.357 | 0.678 | 0.74 | 3.1 | Br 87% |
| 75.0 | A | 0.0032 | 0.288 | 2.16 | 2.03 | 0.67 | 9.1 | Br 89% |
| 77.2 | A | 0.0019 | 0.867 | 6.16 | 7.03 | 0.73 | 29.9 | Br 91% |
| 78.6 | A | 0.0126 | 0.531 | 4.28 | 4.65 | 0.59 | 19.1 | Br 91% |
| 79.3 | A | 0.0146 | 1.29 | 9.68 | 7.98 | 0.66 | 32.3 | Br 87% |
| 85.6 | A | 0.0021 | 0.181 | 1.36 | 1.35 | 0.66 | 4.7 | Br 91%; bends AlBr₄ groups |
| 89.4 | A | 0.0002 | 0.422 | 2.96 | 3.22 | 0.75 | 10.5 | Br 88%; bends AlBr₄ groups |
| 96.7 | A | 0.0067 | 0.428 | 3.30 | 3.33 | 0.64 | 9.4 | Br 84% |
| 97.9 | A | 0.0036 | 0.294 | 2.22 | 1.70 | 0.66 | 4.7 | Br 89% |
| 99.4 | A | 0.0076 | 0.937 | 6.90 | 6.90 | 0.69 | 18.5 | Br 84% |
| 100.5 | A | 0.0197 | 0.891 | 7.12 | 7.09 | 0.60 | 18.7 | Br 93%; bends AlBr₄ groups |
| 102.0 | A | 0.0010 | 0.243 | 1.75 | 2.02 | 0.72 | 5.2 | Br 86% |
| 103.9 | A | 0.0086 | 0.488 | 3.80 | 3.73 | 0.63 | 9.3 | Br 92% |
| 105.0 | A | 0.0081 | 0.639 | 4.84 | 5.05 | 0.66 | 12.3 | Br 90%; bends AlBr₄ groups |
| 105.6 | A | 0.0022 | 0.412 | 2.99 | 2.55 | 0.71 | 6.1 | Br 88%; bends AlBr₄ groups |
| 108.4 | A | 0.0010 | 0.262 | 1.87 | 3.08 | 0.72 | 7.1 | Br 95% |
| 109.6 | A | 0.0014 | 1.94 | 13.7 | 12.4 | 0.74 | 27.9 | Br 90% |
| 111.4 | A | 0 | 0.0471 | 0.330 | 3.91 | 0.75 | 8.6 | Br 87% |
| 113.4 | A | 0.0031 | 2.79 | 19.7 | 17.4 | 0.74 | 37.0 | Br 90% |
| 114.8 | A | 0.0001 | 0.940 | 6.59 | 6.04 | 0.75 | 12.5 | Br 94%; bends AlBr₄ groups |
| 117.5 | A | 0.0050 | 0.637 | 4.69 | 4.31 | 0.69 | 8.6 | Br 92% |
| 119.4 | A | 0.0003 | 0.522 | 3.67 | 3.39 | 0.75 | 6.6 | Br 95% |
| 121.3 | A | 0.0006 | 0.186 | 1.33 | 2.36 | 0.73 | 4.4 | Br 91% |
| 122.3 | A | 0.0148 | 0.173 | 1.88 | 2.33 | 0.38 | 4.3 | Br 95%; bends AlBr₄ groups |
| 126.9 | A | 0.106 | 0.788 | 10.3 | 8.27 | 0.30 | 14.4 | Br 95% |
| 129.2 | A | 0.0107 | 0.0844 | 1.07 | 1.61 | 0.31 | 2.7 | Br 93% |
| 131.4 | A | 0.0230 | 1.18 | 9.33 | 8.95 | 0.62 | 14.6 | Br 95% |
| 134.4 | A | 0.0756 | 0.440 | 6.48 | 7.95 | 0.26 | 12.5 | Br 92% |
| 136.5 | A | 0.0071 | 0.234 | 1.96 | 9.42 | 0.56 | 14.4 | Br 92% |
| 137.0 | A | 0.341 | 1.24 | 24.1 | 22.0 | 0.18 | 33.5 | Br 97% |
| 141.3 | A | 1.21 | 3.29 | 77.3 | 69.3 | 0.15 | 100.0 | Br 86% |
| 162.3 | A | 0.0460 | 0.111 | 2.85 | 12.9 | 0.13 | 14.7 | Br 51%, Li 41% |
| 165.4 | A | 1.62 | 2.29 | 88.7 | 77.0 | 0.08 | 84.7 | Br 95% |
| 170.4 | A | 0.0191 | 0.0194 | 0.996 | 2.23 | 0.06 | 2.3 | Br 72%, Li 24% |
| 189.5 | A | 0.0794 | 0.452 | 6.74 | 6.13 | 0.25 | 5.4 | Li 80% |
| 198.5 | A | 0.0090 | 0.0070 | 0.456 | 4.40 | 0.05 | 3.6 | Li 75%, Br 15% |
| 207.8 | A | 2.98 | 0.508 | 138 | 130 | 0.01 | 98.1 | Br 100%; stretches Al–Br symmetrically |
| 208.1 | A | 0.137 | 0.0597 | 6.57 | 8.77 | 0.03 | 6.6 | Br 99%; stretches Al–Br symmetrically |
| 227.4 | A | 0.0123 | 0.521 | 4.20 | 6.44 | 0.59 | 4.2 | Li 77% |
| 231.3 | A | 0.0201 | 2.36 | 17.4 | 13.9 | 0.68 | 8.8 | Sc 66%, Br 21%; stretches Sc–Br |
| 238.6 | A | 0.0197 | 0.135 | 1.83 | 2.82 | 0.28 | 1.7 | Sc 62%, Br 20%, Li 17%; stretches Sc–Br |
| 241.2 | A | 0.0226 | 0.710 | 5.99 | 5.40 | 0.55 | 3.2 | Sc 70%, Br 24%; stretches Sc–Br |
| 243.9 | A | 0.0166 | 0.0504 | 1.10 | 1.37 | 0.16 | 0.8 | Sc 57%, Li 24%, Br 17%; stretches Sc–Br |
| 263.1 | A | 0.0350 | 0.0869 | 2.18 | 1.85 | 0.14 | 1.0 | Li 80% |
| 275.5 | A | 1.16 | 1.98 | 66.2 | 66.3 | 0.10 | 32.0 | Sc 80%, Br 19%; stretches Sc–Br |
| 281.0 | A | 0.0585 | 0.0446 | 2.94 | 1.69 | 0.05 | 0.8 | Sc 66%, Li 18%; stretches Sc–Br |
| 304.6 | A | 0.0148 | 0.0079 | 0.723 | 0.646 | 0.03 | 0.3 | Li 79% |
| 376.8 | A | 0.0001 | 1.87 | 13.1 | 13.1 | 0.75 | 4.0 | Al 80%, Br 18%; stretches Al–Br out of phase |
| 385.5 | A | 0 | 0.0288 | 0.202 | 0.765 | 0.75 | 0.2 | Al 79%, Br 17%; stretches Al–Br out of phase |
| 398.5 | A | 0.0031 | 0.205 | 1.57 | 2.63 | 0.64 | 0.7 | Al 81%, Br 18%; stretches Al–Br out of phase |
| 408.1 | A | 0.0110 | 1.84 | 13.4 | 11.9 | 0.70 | 3.2 | Al 82%, Br 17%; stretches Al–Br out of phase |
| 413.0 | A | 0.0006 | 0.357 | 2.53 | 6.62 | 0.74 | 1.8 | Al 80%, Br 16%; stretches Al–Br out of phase |
| 421.2 | A | 0.0029 | 3.28 | 23.1 | 17.3 | 0.74 | 4.5 | Al 82%, Br 15%; stretches Al–Br out of phase |

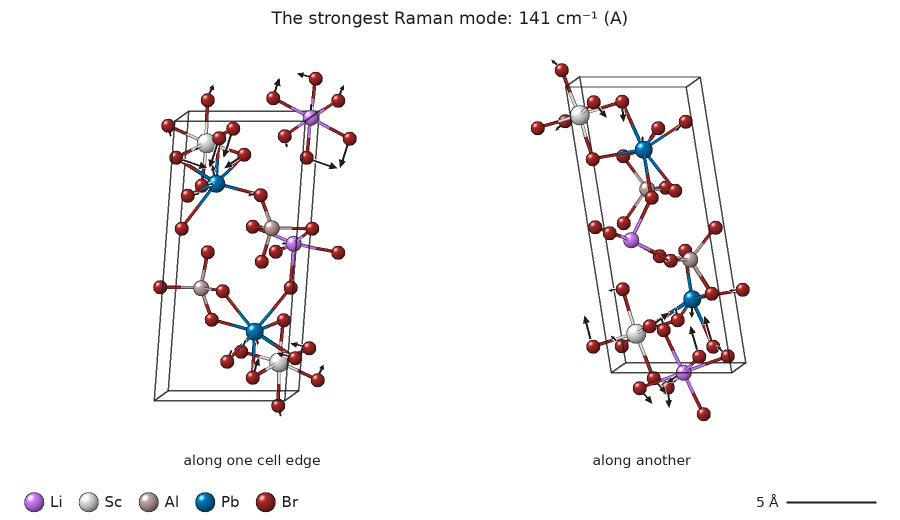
The strongest Raman mode of polymorph F1 of LiScAlPbBr9, at 141 cm⁻¹ (A). Its kinetic energy and motion: Br 86%. The arrows give the atoms' displacements, much enlarged and seen along two edges of the cell. Those under 15% of the largest are left out.

With each line a Lorentzian of 6 cm⁻¹, an assumed width, the spectrum's peaks are as follows, in % of the tallest.

| cm⁻¹ | Height |
| --- | --- |
| 22 | 64.8 |
| 36 | 60.4 |
| 46 | 63.0 |
| 48 | 64.0 |
| 64 | 49.8 |
| 78 | 74.9 |
| 89 | 24.2 |
| 100 | 54.4 |
| 105 | 52.0 |
| 113 | 66.2 |
| 141 | 100.0 |
| 165 | 77.6 |
| 190 | 9.1 |
| 208 | 85.7 |
| 231 | 10.9 |
| 240 | 5.9 |
| 276 | 26.4 |
| 304 | 0.8 |
| 377 | 3.4 |
| 399 | 1.1 |
| 408 | 3.3 |
| 412 | 2.7 |
| 421 | 4.0 |

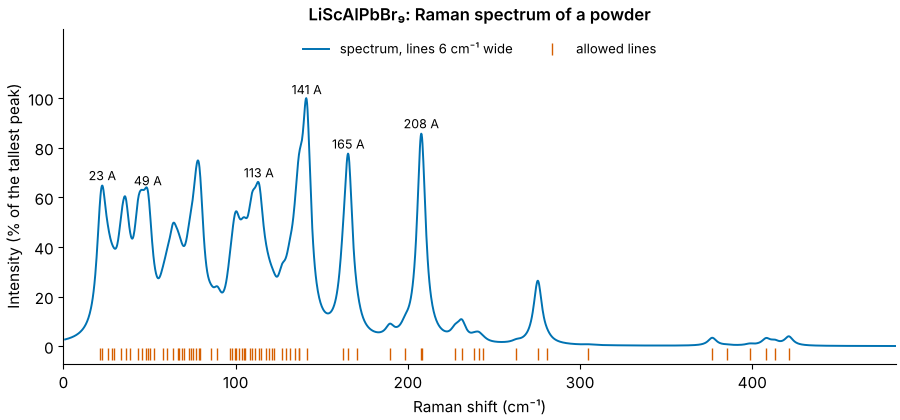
The Stokes Raman spectrum of a powder of polymorph F1 of LiScAlPbBr9, for a laser at 532 nm and 300 K, with resonance left out, with an assumed width of 6 cm⁻¹. The ticks mark every real line that symmetry allows.

## Error bars

The program's bound of 0.614 Å² is 5% of the largest slope, 13.4 Å². An area goes as a slope's square, so the strongest lines' areas are within about 10%, and weak lines' less well.

The error bars are numerical, and rounded up. They leave out the functional's own error, which is usually the larger, and all effects of temperature.

```
Our DFT code, r²SCAN, the Raman tensors by third-order perturbation theory: 26 atoms (P1 at rest), 3×2×1 k-points, 500 eV, 5.5 min on one NVIDIA H100 GPU
```

## Limits

The polarisability is the static one. Widths are assumed, and overtones and longitudinal lines are left out.
